# The orderings of Mg5Sn4O2F14 on framework F3

The nominal charges in Mg5Sn4O2F14 are Mg +2, Sn +2, O -2 and F -1. This lists ways in which its elements can be arranged on one framework, each relaxed, atoms and cell together. These energies come from a learned interatomic potential, not from DFT, and are for static structures at zero pressure.

Framework F3 was taken from state S75. In its cell of 50 atoms, O and F share sites, which gives 35960 arrangements. With the shared sites taken as alike it has space group P1, and 2 symmetry operations map the cell on itself. 694 distinct ones were relaxed. A lattice cluster expansion proposed most of them, by importance sampling, but every energy is the potential's own. In 22 the atoms left the framework as they relaxed.

The mean cell, in Å and degrees: a 7.401, b 7.650, c 12.459, α 91.8, β 93.2, γ 93.3
Its other atoms, in fractional coordinates:
Mg 0.737 0.010 0.651
Mg 0.503 0.722 0.518
Mg 0.549 0.742 0.039
Mg 0.736 0.035 0.920
Mg 0.532 0.256 0.039
Mg 0.238 0.508 0.648
Mg 0.007 0.212 0.514
Mg 0.051 0.241 0.040
Mg 0.236 0.534 0.918
Mg 0.033 0.754 0.038
Sn 0.340 0.989 0.260
Sn 0.838 0.993 0.263
Sn 0.222 0.063 0.786
Sn 0.502 0.232 0.500
Sn 0.849 0.472 0.255
Sn 0.340 0.504 0.269
Sn 0.736 0.552 0.783
Sn 0.993 0.731 0.503
The shared sites:
1 0.311 0.748 0.379
2 0.094 0.058 0.394
3 0.977 0.982 0.586
4 0.291 0.771 0.995
5 0.686 0.761 0.646
6 0.847 0.063 0.788
7 0.625 0.936 0.478
8 0.503 0.147 0.891
9 0.297 0.193 0.094
10 0.472 0.715 0.190
11 0.648 0.792 0.898
12 0.971 0.991 0.999
13 0.491 0.078 0.658
14 0.268 0.746 0.584
15 0.611 0.357 0.189
16 0.609 0.001 0.070
17 0.808 0.248 0.376
18 0.597 0.560 0.390
19 0.476 0.483 0.585
20 0.794 0.274 0.997
21 0.182 0.257 0.654
22 0.342 0.559 0.786
23 0.131 0.429 0.485
24 0.999 0.645 0.890
25 0.796 0.694 0.094
26 0.969 0.213 0.190
27 0.150 0.288 0.897
28 0.472 0.492 0.998
29 0.990 0.575 0.658
30 0.772 0.243 0.581
31 0.111 0.853 0.188
32 0.106 0.501 0.070

Each line gives the elements on the shared sites in that order, the space group before relaxing if it isn't P1, the number of arrangements that symmetry makes the same as this one, the relaxed volume in Å³/atom, and the energy in meV per atom above the lowest state of Mg5Sn4O2F14 that the search found. These are the 100 lowest of the 694, in no order.

O O F F F F F F F F F F F F F F F O O F F F F F F F F F F F F F, ×2, 13.68, +29.3
F F F F F F F F F O F F F F O F O F F F F F F F F F F F F O F F, ×2, 13.79, +39.6
O F O F F F F F F F F F F F F F O O F F F F F F F F F F F F F F, ×2, 13.66, +31.6
O O F F F F F F F O F F F F F F F O F F F F F F F F F F F F F F, ×2, 13.79, +23.1
F O F F F F F F F O F F F F O F F F F F F F F F F O F F F F F F, ×2, 13.85, +34.5
O O F F F F F F F F F F F F F O O F F F F F F F F F F F F F F F, ×2, 13.80, +39.1
F F F F F F F F F O F F F F O F F O F F F F F F F F F F F F O F, ×2, 13.84, +33.2
F O F F F F F F F O F F F F O F O F F F F F F F F F F F F F F F, ×2, 13.78, +29.9
F F F F F F F F F O F F F F O F F F F F F F F F F O F F F F O F, ×1, 13.85, +30.9
O F F F F F F F F O F F F F F F F O F F F F F F F F F F F F O F, ×2, 13.80, +27.8
O O F F F F F F F O F F F F F F O F F F F F F F F F F F F F F F, ×2, 13.73, +27.7
F O F F F F F F F F F F F O F F O O F F F F F F F F F F F F F F, ×2, 13.71, +31.8
O F F F F F F F F O F F F F F F F F F F F F F F F O F F F O F F, ×2, 13.81, +39.6
F F F F F F F F F O F F F F O F O F F F F F F F F F F F F F O F, ×2, 13.84, +32.8
F O F F F F F F F O F F F F O F F O F F F F F F F F F F F F F F, ×2, 13.77, +33.4
O O F F F F F F F O F F F F F F F F F F F F F F F O F F F F F F, ×2, 13.89, +32.5
F F F F F F F F F F F F F O F F O F F F F F F F F O F F F F O F, ×2, 13.94, +32.8
O F F F F F F F F O F F F F F F O F F F F F F F F F F F F O F F, ×2, 13.75, +39.4
F O O F F F F F F F F F F F O F F F F F F F F F F F F F F F O F, ×2, 13.83, +38.4
O F O F F F F F F O F F F F F F O F F F F F F F F F F F F F F F, ×2, 13.68, +40.2
F O F F F F O F F F F F F F F F O O F F F F F F F F F F F F F F, ×2, 13.77, +32.5
O F F F F F F F F F O F F F F F O O F F F F F F F F F F F F F F, ×2, 13.77, +40.5
F O F F F F F F F F F F F F O F O F F F F F F F F F F F O F F F, ×2, 13.88, +35.0
O F F F F O F F F O F F F F O F F F F F F F F F F F F F F F F F, ×2, 14.00, +38.7, left the framework
O O F F F F F F F F F F F F F F O F F F F F F F F F F F O F F F, ×2, 13.85, +38.3
O O F F F F F F F F F F F F F F O O F F F F F F F F F F F F F F, ×1, 13.71, +12.1
O F F F F F F F F F F F F F F F O F F F F F F F F O F F F F O F, ×2, 13.78, +29.1
F O F F F F F F F F F F F F O F F O F F F F F F F F F F O F F F, ×2, 13.82, +39.3
O F F F F F F F F O F F O F O F F F F F F F F F F F F F F F F F, ×2, 13.90, +39.3
O F F F O F F F F F F F F F F F O O F F F F F F F F F F F F F F, ×2, 13.83, +34.4
O F F F F F F F F F F F F F F F O O F F F F F F F F F F F O F F, ×2, 13.68, +32.7
F O F F F F F F F F F F F F F F O F O F F F F F F O F F F F F F, ×2, 13.75, +35.7
F O F F F F F F F O F F F F F F O F F F F F F F F O F F F F F F, ×2, 13.77, +32.9
O F F F F F F F F O F F F F O F F F F F F F F F F F F F F F O F, ×2, 13.77, +36.4
F F F F F F F F O F F F F F F F O F F F F F F F F O F F F F O F, ×2, 14.03, +37.5
O O F F F F F F F O F F F F O F F F F F F F F F F F F F F F F F, ×2, 14.04, +32.3
F F F F F F F F F O F F F F F F O F F F F F F F F O F F F F O F, ×2, 13.84, +32.0
F O F F F F F F F O F F F F F F F O F F F F F F F O F F F F F F, ×1, 13.79, +36.8
O F F F F F F F F F F F F F F F O F F F F F F F F O F F F F F O, ×2, 13.87, +35.5
F O F F F F F F F O F F F F F F O O F F F F F F F F F F F F F F, ×2, 13.75, +26.0
O O F F F F F F F F F F F F O F O F F F F F F F F F F F F F F F, ×2, 13.71, +25.0
O F F F F F F F F O F F F F F F O F F F F F F F F F F F F F F O, ×2, 13.84, +37.2
F F O F F F F F F O F F F F F F O O F F F F F F F F F F F F F F, ×2, 13.76, +32.4
F F F F F F F F F F F F F F F F O O F F F F F F F O F F F O F F, ×2, 13.83, +38.5
O O F F F F O F F F F F F F F F O F F F F F F F F F F F F F F F, ×2, 13.67, +27.0
O O F F F F F F F F F F F F O F F F F F F F F F F O F F F F F F, ×2, 14.00, +26.6
O F F F F F F F F F F F F F O F O F F F F F F F F F F F F F O F, ×1, 13.76, +32.1
F O F F F F O F F F F F F F O F O F F F F F F F F F F F F F F F, ×2, 13.73, +33.1
O O F F F F O F F F F F F F F F F O F F F F F F F F F F F F F F, ×2, 13.78, +34.9
O O F F F F F F F F F F F F F F F F F F F F F F F O F F F O F F, ×2, 13.79, +34.9
O O F F F F F F F F F F F F F F F O F F F F F F F F F F F F O F, ×2, 13.72, +23.8
O O F F F F F F F F F F F F F F O F F F F F F F F F F F F O F F, ×2, 13.73, +31.4
F O F F F F F F F F F F F F O F O F F F F F F F F F F F F F O F, ×2, 13.84, +31.7
F F F F F F F F F O F F F F O O F F F F F F F F F O F F F F F F, ×2, 13.92, +38.7
O O F F F F F F F F F F F F F F O F F F F F F F F F F F F F O F, ×2, 13.77, +27.6
O F F F F F F F F O F F F F F F F O O F F F F F F F F F F F F F, ×2, 13.74, +38.9
F O F F O F F F F F F F F F O F O F F F F F F F F F F F F F F F, ×2, 13.94, +36.1
F O F F F F F F F F F F F F O F O F F F F F F F F F F F F O F F, ×2, 13.76, +34.8
F O F F F F F F F O F F F F F F O F F F F F F F F F F F F F F O, ×2, 13.76, +40.7
F O F F F F F F F F F F F F O F F O F F F F F F F F F F F F O F, ×1, 13.75, +30.3
F F F F F F F F F F F F F F O F O O F F F F F F F F F F O F F F, ×2, 13.83, +34.5
O F F F F F F F F F F F F F F F O F F F F F F F F F F F F O O F, ×2, 13.82, +37.7
O F F F F F F F F F F F F F F F O O O F F F F F F F F F F F F F, ×2, 13.69, +32.7
O O O F F F F F F F F F F F F F F O F F F F F F F F F F F F F F, ×2, 13.67, +33.1
O O F F F F F F F F F F F F F F F F F F O F F F F F F F F F O F, ×2, 13.82, +36.8
O O F F F F F F F O F F F F F F F F F F F F F F F F F F F F O F, ×2, 14.04, +34.4
O F F F F F F F F O F F F F F F O O F F F F F F F F F F F F F F, ×2, 13.74, +21.5
F O F F F F F F F F F F O F F F O O F F F F F F F F F F F F F F, ×2, 13.86, +38.7
F F F F F F F F F O F F F F O F O F F F F F F F F O F F F F F F, ×2, 13.79, +31.0
O F F F F F F F F F F F F F F F F O O F F F F F F O F F F F F F, ×2, 13.82, +40.4
O F F F F F F F F O F F F F F F F O F F F F F F F F F F O F F F, ×2, 13.89, +37.2
F F F F F F F F F O F F F F O F F O F F F F F F F O F F F F F F, ×2, 13.79, +39.4
F O F F F F F F F F F F F F F F O O F F F F F F F F F F F F F O, ×2, 13.76, +34.5
F O F F F F F F F O F F F F O F F F F F F F F F F F F F F F O F, ×2, 13.85, +35.7
F F F F F F F F F O F F F F O F O O F F F F F F F F F F F F F F, ×2, 13.88, +30.8
O F F F F F F F F F F F O F O F F F F F F F F F F F F F F F O F, ×2, 13.88, +35.6
O F F F F F F F F O F F F F F F O F F F F F F F F O F F F F F F, ×1, 13.74, +25.5
F O F F F F F F F F F F F F O F F F O F F F F F F F F F F F O F, ×2, 13.87, +37.4
F O O F F F F F F F F F F F O F F O F F F F F F F F F F F F F F, ×2, 13.71, +38.9
F O F F O F F F F F F F F F F F O O F F F F F F F F F F F F F F, ×2, 13.87, +30.9
F O F F F F F F F F F F F F F F O O F F F F F F F F F F F O F F, ×2, 13.68, +34.2
F O F F F F F F F F F F F F F F O F F F F F F F F O F F F F O F, ×2, 13.83, +34.5
O O F F F F F F F F F F F F O F F F F F F F F F F F F F F O F F, ×2, 13.76, +39.2
O F F F F F F F F F F F F F O F O F F F F F F F F O F F F F F F, ×2, 13.81, +28.6
F F F F F F F F F O F F F F F O O O F F F F F F F F F F F F F F, ×2, 13.83, +39.7
O O F F F F F F F F F F F F O F F F F F F F F F F F F F F F O F, ×2, 14.04, +28.8
O F F F F F F F F O F F F F O O F F F F F F F F F F F F F F F F, ×2, 13.90, +39.3
O F F F F F O F F F F F F F F F O O F F F F F F F F F F F F F F, ×2, 13.66, +38.2
F O F F F F F F F F F F F F F F O O F F F F F F F F F F F F O F, ×2, 13.73, +29.4
F F F F F F O F F O F F F F O F O F F F F F F F F F F F F F F F, ×2, 13.80, +39.9
F F O F F F F F F F F F F F F F O O F F F F F F F F F F F F O F, ×2, 13.78, +36.0
F F F F F F F F F F F F O F O F F F F F F F F F F O F F F F O F, ×2, 13.88, +36.6
F O F F F F F F F O F F F F F F F O F F F F F F F F F F F F O F, ×2, 13.74, +33.3
O O F F F F F F F F F F O F F F O F F F F F F F F F F F F F F F, ×2, 13.80, +31.3
O F F F F F F F F F F F F F O F O F O F F F F F F F F F F F F F, ×2, 13.76, +39.6
O F F F F F O F F O F F F F F F O F F F F F F F F F F F F F F F, ×2, 13.72, +35.5
O O F F F F F F F F F F O F F F F O F F F F F F F F F F F F F F, ×2, 13.81, +30.3
F O F F F F F F F O F F F F F F O F F F F F F F F F F F F F O F, ×2, 13.80, +36.8
F O F F F F F F F F F F O F O F F F F F F F F F F O F F F F F F, ×2, 13.83, +33.9
O O F F F F F F F F F F F F F F O F F F F F F F F F F F F F F O, ×2, 13.73, +36.3

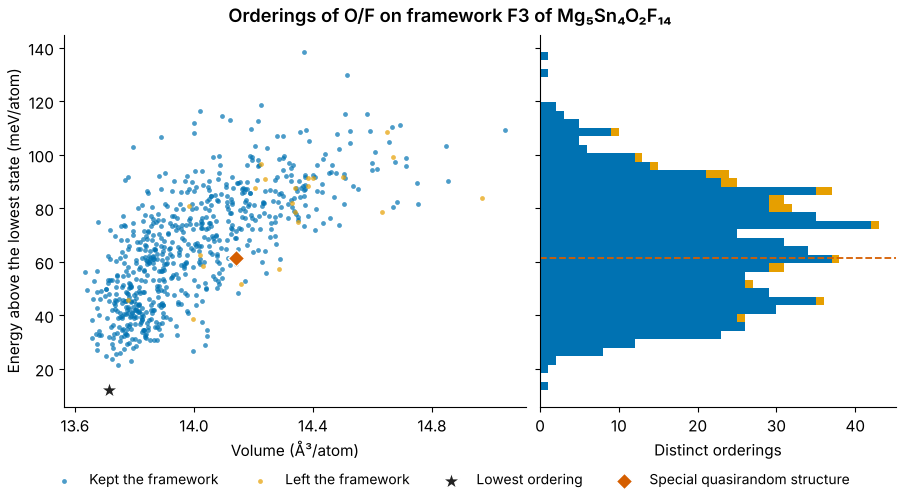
A sample of 694 orderings of O/F in the 50-atom cell of framework F3, weighted towards low energies, lies from +12.1 to +138.6 meV/atom once relaxed. The special quasirandom structure lies at +61.6. In 22 the atoms left the framework.
